# Inelastic neutron scattering: KGdAl8O14, polymorph F1

The nominal charges in KGdAl8O14 are K +1, Gd +3, Al +3 and O -2.

The phonons here are calculated in the learned interatomic potential that was used for the structure search.

A neutron that creates a phonon loses that phonon's energy, so the scattering at each momentum transfer Q maps the spectrum. For one mode of angular frequency ω and eigenvector e, the strength is |Σ b·exp(−Q·U·Q/2)·(Q·e)/√m|²·(n + 1)·ħ/(2ω). Σ runs over the primitive cell's N atoms, b is the natural element's coherent scattering length in pymatgen's table, U the atom's mean square displacement, m its mass and n the mode's occupation. The dynamical matrix is taken at Q with the atoms' positions in its phases, so e already holds the phase factor through which the atoms interfere. S(Q, E) is the sum of the strengths in an energy bin, averaged over the directions of Q, and divided by N and by the bin's width. Modes under 0.1 THz are left out.

Polymorph F1's values are those of ordering F1-1 (P2_1/m, 48 atoms) alone. It stands for 100% of the weight at 300 K, which is its own and that of any other orderings that weren't calculated and are assigned to it. It is periodic, so disorder among the sites isn't included.

## Polymorph F1

The phonons are the learned potential's, from a supercell of 3456 atoms. In each of 40 shells of Q, 0.25 1/Å thick, 100 vectors were drawn at random. The table gives S(Q, E) in thousandths of fm² per meV and atom, averaged over ranges of Q in 1/Å. Empty rows are skipped. Below the optical modes the scattering comes from few of the vectors, and is the least sure. Warming fills the low modes, but its thermal factor also weakens every one-phonon line, so the warm spectrum can lie under the cold one at high energies.

| Energy (meV) | 20 K, Q 0 to 2 | 20 K, Q 2 to 4 | 20 K, Q 4 to 6 | 20 K, Q 6 to 8 | 20 K, Q 8 to 10 | 300 K, Q 2 to 10 |
| --- | --- | --- | --- | --- | --- | --- |
| 0.0 to 2.6 | 0.0 | 0.0 | 0.2 | 1.7 | 2.5 | 9.0 |
| 2.6 to 5.3 | 0.1 | 1.3 | 3.1 | 8.1 | 11.7 | 33.9 |
| 5.3 to 7.9 | 1.0 | 7.6 | 20.2 | 34.4 | 48.7 | 80.6 |
| 7.9 to 10.5 | 1.0 | 7.4 | 20.5 | 36.6 | 53.8 | 72.9 |
| 10.5 to 13.1 | 0.6 | 6.4 | 15.8 | 34.0 | 44.8 | 53.8 |
| 13.1 to 15.8 | 0.7 | 10.1 | 25.6 | 47.6 | 67.5 | 65.2 |
| 15.8 to 18.4 | 0.7 | 9.9 | 26.2 | 44.1 | 64.7 | 58.6 |
| 18.4 to 21.0 | 0.6 | 6.8 | 20.7 | 34.0 | 47.2 | 39.8 |
| 21.0 to 23.6 | 0.7 | 7.6 | 20.6 | 35.9 | 48.9 | 40.0 |
| 23.6 to 26.3 | 0.8 | 9.0 | 24.5 | 44.9 | 65.4 | 47.9 |
| 26.3 to 28.9 | 0.8 | 9.4 | 25.3 | 46.0 | 64.2 | 45.8 |
| 28.9 to 31.5 | 0.7 | 8.8 | 25.3 | 45.4 | 63.7 | 43.7 |
| 31.5 to 34.1 | 0.7 | 9.1 | 25.4 | 47.0 | 68.6 | 44.1 |
| 34.1 to 36.8 | 0.7 | 10.5 | 29.1 | 54.8 | 73.4 | 48.2 |
| 36.8 to 39.4 | 0.6 | 8.3 | 22.8 | 44.4 | 59.8 | 37.7 |
| 39.4 to 42.0 | 0.5 | 5.3 | 14.5 | 26.3 | 39.4 | 23.1 |
| 42.0 to 44.6 | 0.5 | 5.5 | 13.0 | 26.9 | 36.3 | 21.6 |
| 44.6 to 47.3 | 0.4 | 5.1 | 11.8 | 23.9 | 32.8 | 19.1 |
| 47.3 to 49.9 | 0.4 | 4.4 | 11.7 | 22.2 | 32.0 | 18.0 |
| 49.9 to 52.5 | 0.6 | 7.4 | 19.4 | 35.9 | 50.0 | 28.5 |
| 52.5 to 55.2 | 0.8 | 6.8 | 19.3 | 36.5 | 54.4 | 29.1 |
| 55.2 to 57.8 | 1.0 | 7.2 | 18.8 | 34.0 | 53.5 | 27.9 |
| 57.8 to 60.4 | 1.3 | 6.7 | 19.0 | 30.9 | 48.7 | 25.8 |
| 60.4 to 63.0 | 1.3 | 6.4 | 17.2 | 30.7 | 49.9 | 25.2 |
| 63.0 to 65.7 | 1.1 | 5.7 | 15.7 | 25.8 | 43.6 | 21.8 |
| 65.7 to 68.3 | 1.0 | 4.5 | 12.3 | 21.3 | 34.1 | 17.2 |
| 68.3 to 70.9 | 0.8 | 4.4 | 11.7 | 20.3 | 32.1 | 16.3 |
| 70.9 to 73.5 | 0.9 | 4.5 | 11.7 | 20.1 | 34.7 | 16.8 |
| 73.5 to 76.2 | 0.9 | 4.1 | 11.1 | 19.9 | 32.0 | 15.8 |
| 76.2 to 78.8 | 0.5 | 2.8 | 6.8 | 12.1 | 19.5 | 9.6 |
| 78.8 to 81.4 | 0.5 | 3.1 | 7.8 | 12.9 | 21.9 | 10.6 |
| 81.4 to 84.0 | 0.3 | 1.7 | 4.1 | 7.6 | 12.8 | 6.1 |
| 84.0 to 86.7 | 0.0 | 0.2 | 0.6 | 1.0 | 1.3 | 0.7 |
| 86.7 to 89.3 | 0.1 | 0.8 | 2.0 | 3.6 | 5.9 | 2.9 |
| 89.3 to 91.9 | 0.6 | 3.4 | 8.3 | 14.7 | 25.0 | 11.9 |
| 91.9 to 94.5 | 0.5 | 3.7 | 8.6 | 15.0 | 24.7 | 11.9 |
| 94.5 to 97.2 | 0.3 | 2.1 | 5.1 | 9.1 | 14.5 | 7.1 |
| 97.2 to 99.8 | 0.4 | 2.1 | 4.7 | 9.7 | 15.7 | 7.3 |
| 99.8 to 102.4 | 0.7 | 2.8 | 7.1 | 13.7 | 20.8 | 10.1 |
| 102.4 to 105.1 | 0.6 | 2.4 | 6.1 | 12.3 | 18.5 | 9.0 |
| 105.1 to 107.7 | 0.4 | 1.7 | 4.2 | 8.1 | 12.7 | 6.1 |
| 107.7 to 110.3 | 0.3 | 1.5 | 3.4 | 7.0 | 10.5 | 5.0 |
| 110.3 to 112.9 | 0.1 | 1.0 | 1.9 | 4.3 | 5.7 | 2.9 |
| 112.9 to 115.6 | 0.0 | 0.0 | 0.0 | 0.0 | 0.0 | 0.0 |
| 115.6 to 118.2 | 0.2 | 0.9 | 2.0 | 4.0 | 6.0 | 2.8 |
| 118.2 to 120.8 | 0.3 | 1.6 | 3.7 | 7.3 | 10.7 | 4.7 |
| 120.8 to 123.4 | 0.1 | 0.6 | 1.4 | 2.8 | 4.4 | 1.8 |
| 123.4 to 126.1 | 0.0 | 0.0 | 0.1 | 0.2 | 0.3 | 0.1 |

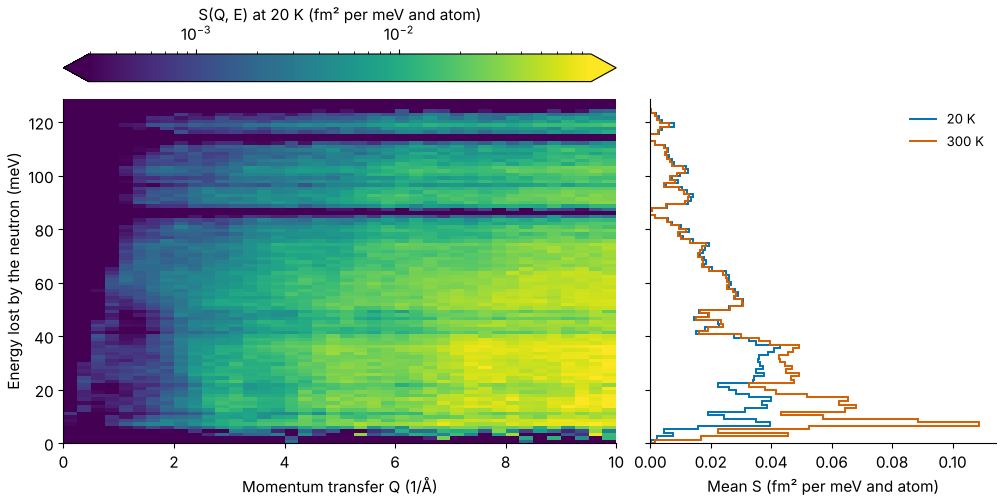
The coherent one-phonon scattering by a powder of F1 at 20 K (left, on a logarithmic scale), and its mean over Q from 2 to 10 1/Å at two temperatures (right). The speckle comes from sampling 100 vectors in each shell of Q.

These are the peaks of the mean spectrum at 20 K. A peak is a bin, 1.31 meV wide, that stands over three combined standard errors above the dip between it and any higher one. The search starts after the first bin that lies wholly above 0.1 THz, and at most the ten highest are listed.

| Energy (meV) | THz | S (fm² per meV and atom) | Standard error of S over ten batches of directions |
| --- | --- | --- | --- |
| 7.2 | 1.75 | 0.0396 | ±0.0017 |
| 16.4 | 3.97 | 0.0399 | ±0.0012 |
| 36.1 | 8.73 | 0.0430 | ±0.0012 |
| 44.0 | 10.64 | 0.0229 | ±0.0006 |
| 47.9 | 11.59 | 0.0190 | ±0.0003 |
| 53.2 | 12.86 | 0.0305 | ±0.0007 |
| 74.2 | 17.94 | 0.0195 | ±0.0004 |
| 79.4 | 19.21 | 0.0127 | ±0.0003 |
| 92.6 | 22.39 | 0.0140 | ±0.0003 |
| 101.8 | 24.61 | 0.0124 | ±0.0003 |

## Limits

As a test, six supercells were drawn from the harmonic phonons' own distribution of displacements, with zero-point motion. This is the rms force that the harmonic constants miss in them, as a share of the whole, at the first of 100, 300 and 600 K where it passes 40%. The test's supercell is smaller than the phonons', and has harmonic constants of its own. A large share need not shift an element's mean frequency much.

| T (K) | All atoms of F1 | O | Al | K | Gd |
| --- | --- | --- | --- | --- | --- |
| 600 | 38% | 37% | 26% | 34% | 83% |

The bars cover the sampling alone. Incoherent scattering, absorption, scattering by several phonons and the modes' widths are left out, as is which Q and E an instrument can reach. For Gd in F1 83% of the rms force isn't harmonic at 600 K, so that element's motion is rough from there. No separate long-range electric term is added to the phonons, so the splitting of longitudinal from transverse optical modes is missing at Γ and rough near it. Neutrons are strongly absorbed by natural Gd, and that absorption is left out. The potential has no spins, and magnetic scattering is left out. The scattering length of Gd is complex and depends on energy, and one real number is used for it.
